# Infrared spectrum and reflectivity: KSe5Br3N4O3, polymorph S44

The nominal charges in KSe5Br3N4O3 are K +1, Se +4, Br -1, N -3 and O -2.

## The lines

A vibration absorbs infrared light if it moves charge. Its dipole p is the sum over the atoms of the Born charge times the mass-weighted eigenvector over the root of the mass. The modes are from r²SCAN+rVV10 and the Born charges from r²SCAN, both in our DFT code. A line's strength, averaged over directions, is 974.88 |p|² in km/mol of cells, with p in e/√amu. For the strongest, at 865 cm⁻¹ (A), that is 974.88 × 0.74136 = 722.7 km/mol, or 361.4 for each of the cell's 2 formula units.

| cm⁻¹ | µm | Symmetry | Strength (km/mol per formula unit) | Share of all (%) | Share along x, y, z (%) | Kinetic energy and motion |
| --- | --- | --- | --- | --- | --- | --- |
| 19.8 | 506.3 | A | 0.946 | 0.0 | 84 6 10 | Br 46%, Se 36% |
| 22.6 | 442.3 | A | 1.48 | 0.1 | 43 51 6 | Se 48%, Br 32% |
| 25.7 | 388.4 | A | 1.03 | 0.0 | 42 50 8 | Se 47%, Br 26%, N 20% |
| 28.6 | 349.7 | A | 0.623 | 0.0 | 100 0 0 | Br 46%, N 23%, Se 23% |
| 29.1 | 343.6 | A | 0.665 | 0.0 | 59 26 14 | Se 40%, Br 34%, N 21% |
| 31.1 | 321.9 | A | 0.123 | 0.0 | 12 84 3 | N 43%, Br 34%, Se 18% |
| 31.6 | 316.3 | A | 1.26 | 0.1 | 68 31 1 | N 38%, Se 28%, Br 27% |
| 34.7 | 288.0 | A | 1.41 | 0.1 | 47 53 1 | Se 32%, Br 32%, N 31% |
| 36.3 | 275.7 | A | 0.800 | 0.0 | 29 56 16 | Br 65%, Se 21% |
| 37.3 | 268.4 | A | 0.146 | 0.0 | 12 80 8 | Br 49%, N 38% |
| 38.9 | 257.0 | A | 0.557 | 0.0 | 80 2 18 | Br 45%, Se 30% |
| 39.8 | 251.0 | A | 0.625 | 0.0 | 39 43 18 | N 38%, Se 31%, Br 28% |
| 40.2 | 249.0 | A | 1.36 | 0.1 | 69 31 0 | N 41%, Br 36%, Se 19% |
| 42.1 | 237.5 | A | 1.89 | 0.1 | 14 32 54 | Br 54%, Se 31% |
| 44.8 | 223.2 | A | 0.407 | 0.0 | 8 92 0 | N 54%, Br 29% |
| 46.2 | 216.3 | A | 2.77 | 0.1 | 12 50 38 | Br 51%, Se 29%, N 16% |
| 48.0 | 208.5 | A | 0.587 | 0.0 | 1 82 17 | Se 38%, Br 36%, N 19% |
| 51.2 | 195.3 | A | 1.04 | 0.0 | 60 1 39 | N 35%, Br 31%, Se 23% |
| 52.0 | 192.4 | A | 5.32 | 0.2 | 64 4 32 | Se 42%, Br 30% |
| 53.4 | 187.2 | A | 3.91 | 0.2 | 94 2 4 | Br 49%, Se 27%, N 17% |
| 56.2 | 177.8 | A | 3.54 | 0.2 | 82 11 8 | N 38%, Se 26%, Br 23% |
| 58.7 | 170.4 | A | 0.291 | 0.0 | 63 33 5 | N 52%, Br 23%, Se 18% |
| 60.5 | 165.3 | A | 1.51 | 0.1 | 56 8 36 | Br 35%, N 29%, Se 26% |
| 60.7 | 164.7 | A | 0.189 | 0.0 | 13 81 5 | Se 47%, N 22%, Br 22% |
| 63.0 | 158.7 | A | 0.0529 | 0.0 | 0 60 40 | N 51%, Br 26%, Se 20% |
| 64.5 | 154.9 | A | 1.52 | 0.1 | 14 59 27 | Se 56%, Br 19% |
| 67.0 | 149.3 | A | 0.863 | 0.0 | 49 1 50 | Br 33%, N 32%, Se 25% |
| 69.7 | 143.4 | A | 4.73 | 0.2 | 79 11 9 | N 38%, Br 26%, Se 25% |
| 69.9 | 143.0 | A | 0.737 | 0.0 | 14 16 70 | N 35%, Se 34%, Br 21% |
| 71.2 | 140.4 | A | 1.63 | 0.1 | 57 6 37 | Se 30%, N 28%, Br 24% |
| 74.9 | 133.5 | A | 3.28 | 0.1 | 79 3 18 | Br 34%, N 30%, Se 23% |
| 76.6 | 130.5 | A | 3.55 | 0.2 | 26 61 13 | N 55%, Br 18%, Se 17% |
| 77.8 | 128.5 | A | 0.579 | 0.0 | 1 98 1 | N 76%; shifts N₂ groups |
| 80.0 | 124.9 | A | 2.56 | 0.1 | 54 1 45 | N 74% |
| 81.7 | 122.4 | A | 2.31 | 0.1 | 83 5 11 | N 70% |
| 84.8 | 117.9 | A | 6.69 | 0.3 | 73 10 17 | N 40%, K 21%, Se 20% |
| 86.6 | 115.5 | A | 0.370 | 0.0 | 95 0 5 | N 87%; shifts N₂ groups |
| 90.0 | 111.1 | A | 2.30 | 0.1 | 33 67 0 | Se 36%, N 32% |
| 97.1 | 103.0 | A | 0.671 | 0.0 | 94 6 0 | Se 36%, N 33%, Br 20% |
| 97.6 | 102.5 | A | 2.88 | 0.1 | 38 62 0 | Se 40%, Br 24%, N 15% |
| 99.1 | 100.9 | A | 2.55 | 0.1 | 33 57 10 | N 31%, Se 30%, Br 19% |
| 100.2 | 99.8 | A | 1.18 | 0.1 | 1 99 0 | Se 46%, Br 24%, N 18% |
| 101.7 | 98.3 | A | 2.23 | 0.1 | 99 1 0 | N 38%, Se 27%, Br 17% |
| 102.7 | 97.3 | A | 0.873 | 0.0 | 44 7 49 | N 74% |
| 104.8 | 95.5 | A | 4.68 | 0.2 | 76 1 23 | N 74% |
| 106.2 | 94.2 | A | 7.39 | 0.3 | 72 0 28 | N 52%, Se 23% |
| 112.4 | 89.0 | A | 3.19 | 0.1 | 12 9 79 | N 62%, Se 15% |
| 113.6 | 88.0 | A | 2.98 | 0.1 | 97 1 3 | N 79% |
| 119.1 | 84.0 | A | 7.70 | 0.3 | 6 94 0 | Se 35%, K 26% |
| 120.7 | 82.9 | A | 1.27 | 0.1 | 0 14 86 | Se 62%, N 18% |
| 123.0 | 81.3 | A | 14.3 | 0.6 | 6 56 37 | N 35%, K 30%, Se 17% |
| 125.6 | 79.6 | A | 1.85 | 0.1 | 12 65 23 | Se 62% |
| 129.4 | 77.3 | A | 19.4 | 0.8 | 25 50 25 | Se 49%, O 24% |
| 130.4 | 76.7 | A | 0.245 | 0.0 | 12 28 60 | Se 37%, K 34% |
| 131.8 | 75.9 | A | 14.1 | 0.6 | 18 47 35 | Se 46%, K 26% |
| 136.7 | 73.1 | A | 5.93 | 0.3 | 0 14 86 | K 39%, Se 25%, O 19% |
| 140.2 | 71.3 | A | 3.22 | 0.1 | 92 2 6 | N 90%; turns N₂ groups |
| 146.3 | 68.4 | A | 2.59 | 0.1 | 4 31 64 | Se 63%, O 21% |
| 160.1 | 62.5 | A | 6.28 | 0.3 | 10 88 2 | K 54%, O 21%, Se 16% |
| 164.6 | 60.8 | A | 55.0 | 2.4 | 85 6 9 | Br 40%, Se 27%, K 17% |
| 175.8 | 56.9 | A | 7.16 | 0.3 | 45 37 18 | K 39%, Se 28%, Br 22% |
| 192.0 | 52.1 | A | 14.4 | 0.6 | 72 25 4 | O 41%, Se 26%, Br 23% |
| 192.5 | 52.0 | A | 32.3 | 1.4 | 26 70 4 | Se 31%, O 28%, Br 25% |
| 195.5 | 51.2 | A | 4.62 | 0.2 | 30 48 22 | O 40%, Se 28%, Br 25% |
| 201.3 | 49.7 | A | 14.9 | 0.6 | 72 26 2 | Se 47%, K 21%, Br 17% |
| 214.7 | 46.6 | A | 6.94 | 0.3 | 6 81 13 | Se 78% |
| 221.9 | 45.1 | A | 3.15 | 0.1 | 2 4 94 | Se 66%, Br 15%, O 15% |
| 237.8 | 42.1 | A | 28.4 | 1.2 | 57 43 0 | O 78%, Se 16% |
| 246.1 | 40.6 | A | 0.434 | 0.0 | 29 12 59 | Se 76%, O 16% |
| 250.3 | 39.9 | A | 50.8 | 2.2 | 58 35 7 | Se 68%, Br 27% |
| 256.4 | 39.0 | A | 73.7 | 3.2 | 60 21 18 | O 66%, Se 26% |
| 259.7 | 38.5 | A | 61.0 | 2.6 | 8 82 10 | O 59%, Se 32% |
| 260.3 | 38.4 | A | 0.576 | 0.0 | 99 0 1 | Se 54%, O 28%, Br 17% |
| 263.7 | 37.9 | A | 60.1 | 2.6 | 25 23 52 | Se 61%, O 22%, Br 16% |
| 266.9 | 37.5 | A | 30.6 | 1.3 | 35 59 6 | Se 79% |
| 269.0 | 37.2 | A | 10.6 | 0.5 | 63 16 21 | O 43%, Se 43% |
| 272.9 | 36.6 | A | 23.2 | 1.0 | 28 68 4 | Se 70%, O 25% |
| 283.6 | 35.3 | A | 0.701 | 0.0 | 60 26 14 | Se 97% |
| 292.1 | 34.2 | A | 173 | 7.5 | 11 86 3 | O 74%, Se 21% |
| 297.7 | 33.6 | A | 29.6 | 1.3 | 3 37 60 | O 65%, Se 34% |
| 381.9 | 26.2 | A | 30.3 | 1.3 | 58 36 5 | O 82%, Se 17% |
| 384.0 | 26.0 | A | 61.6 | 2.7 | 5 9 86 | O 84%, Se 16% |
| 842.7 | 11.9 | A | 214 | 9.2 | 60 40 0 | O 83%, Se 17%; stretches Se–O |
| 865.2 | 11.6 | A | 361 | 15.6 | 34 22 44 | O 81%, Se 19%; stretches Se–O |
| 875.6 | 11.4 | A | 313 | 13.5 | 48 25 27 | O 82%, Se 18%; stretches Se–O |
| 894.4 | 11.2 | A | 236 | 10.2 | 32 64 4 | O 85%, Se 15%; stretches Se–O |
| 900.2 | 11.1 | A | 178 | 7.7 | 66 0 34 | O 86%; stretches Se–O |
| 909.6 | 11.0 | A | 70.7 | 3.0 | 56 1 43 | O 84%, Se 16%; stretches Se–O |
| 2395.5 | 4.2 | A | 1.02 | 0.0 | 1 9 90 | N 100%; stretches N–N |
| 2402.1 | 4.2 | A | 0.923 | 0.0 | 42 33 26 | N 100%; stretches N–N |
| 2403.7 | 4.2 | A | 1.28 | 0.1 | 2 2 96 | N 100%; stretches N–N |
| 2408.8 | 4.2 | A | 1.12 | 0.0 | 1 0 99 | N 100%; stretches N–N |

The mode at 14 cm⁻¹ (A) can't be told from zero, as the noise in the force constants is worth up to 20 cm⁻¹ there.

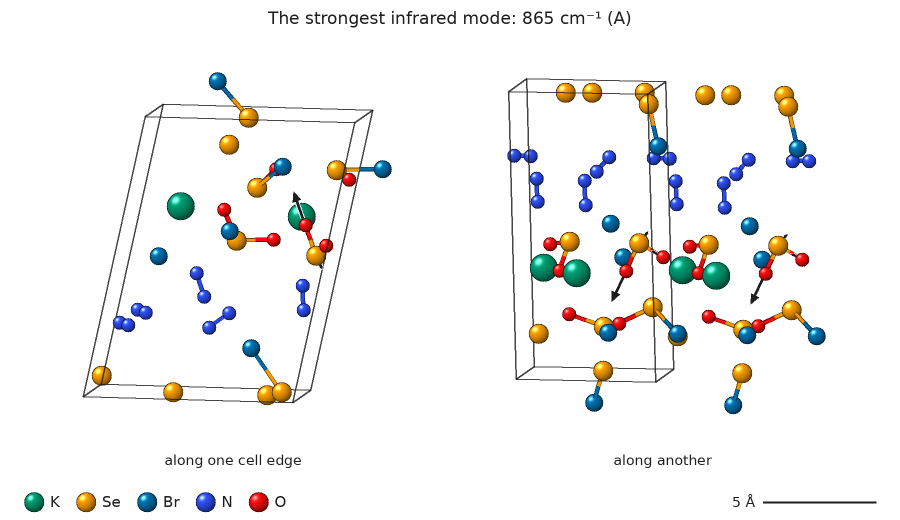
The strongest infrared mode of polymorph S44 of KSe5Br3N4O3, at 865 cm⁻¹ (A). Its kinetic energy and motion: O 81%, Se 19%; stretches Se–O. The arrows give the atoms' displacements, much enlarged and seen along two edges of the cell. Those under 15% of the largest are left out.

## The spectrum

A line's oscillator tensor is S(αβ) = 4π(e²/4πε₀) p(α) p(β)/V, with e²/4πε₀ = 14.400 eV Å and V = 815.83 Å³, times 521.47² to put it in cm⁻². With ε∞, from the permittivity's run, in the last row:

| cm⁻¹ | S xx | yy | zz | yz | xz | xy |
| --- | --- | --- | --- | --- | --- | --- |
| 19.8 | 98 | 7 | 12 | 9 | -34 | -26 |
| 22.6 | 79 | 94 | 10 | 31 | 28 | 86 |
| 25.7 | 54 | 63 | 10 | 26 | 24 | 59 |
| 28.6 | 77 | 0 | 0 | 0 | -1 | 1 |
| 29.1 | 49 | 21 | 12 | -16 | -24 | 32 |
| 31.1 | 2 | 13 | 0 | -2 | 1 | -5 |
| 31.6 | 106 | 49 | 1 | 7 | 11 | 72 |
| 34.7 | 82 | 92 | 1 | 10 | 9 | 87 |
| 36.3 | 28 | 55 | 16 | 29 | -21 | -40 |
| 37.3 | 2 | 14 | 1 | 5 | 2 | 5 |
| 38.9 | 55 | 1 | 12 | -4 | 26 | -8 |
| 39.8 | 30 | 33 | 14 | 21 | -20 | -32 |
| 40.2 | 115 | 53 | 0 | 3 | -5 | -78 |
| 42.1 | 32 | 76 | 126 | -98 | 63 | -49 |
| 44.8 | 4 | 46 | 0 | -3 | -1 | 13 |
| 46.2 | 42 | 172 | 129 | 149 | 74 | 85 |
| 48.0 | 1 | 59 | 12 | -27 | -3 | 7 |
| 51.2 | 77 | 2 | 50 | 10 | -62 | -12 |
| 52.0 | 420 | 25 | 213 | -73 | 299 | -102 |
| 53.4 | 453 | 12 | 19 | -15 | 92 | -73 |
| 56.2 | 359 | 46 | 33 | 39 | -109 | -129 |
| 58.7 | 23 | 12 | 2 | -4 | -6 | 16 |
| 60.5 | 105 | 15 | 66 | -32 | -83 | 40 |
| 60.7 | 3 | 19 | 1 | 5 | -2 | -8 |
| 63.0 | 0 | 4 | 3 | -3 | 0 | 0 |
| 64.5 | 26 | 111 | 52 | -76 | -37 | 54 |
| 67.0 | 53 | 1 | 54 | -6 | 53 | -6 |
| 69.7 | 466 | 67 | 54 | -60 | -158 | 176 |
| 69.9 | 12 | 15 | 64 | -31 | -28 | 14 |
| 71.2 | 115 | 13 | 74 | -31 | -92 | 39 |
| 74.9 | 318 | 14 | 73 | -32 | 152 | -67 |
| 76.6 | 114 | 269 | 56 | 123 | 80 | 175 |
| 77.8 | 1 | 70 | 1 | -7 | -1 | 7 |
| 80.0 | 171 | 2 | 143 | 18 | -156 | -20 |
| 81.7 | 238 | 15 | 33 | 22 | -88 | -59 |
| 84.8 | 607 | 81 | 139 | 106 | -290 | -222 |
| 86.6 | 44 | 0 | 2 | 0 | -10 | 1 |
| 90.0 | 95 | 190 | 0 | -4 | 3 | -134 |
| 97.1 | 78 | 5 | 0 | 0 | 0 | 20 |
| 97.6 | 135 | 221 | 0 | -8 | 6 | -173 |
| 99.1 | 105 | 180 | 31 | -74 | -57 | 138 |
| 100.2 | 2 | 145 | 0 | 3 | 0 | -16 |
| 101.7 | 274 | 2 | 0 | -1 | -6 | 25 |
| 102.7 | 48 | 8 | 53 | 20 | 50 | 19 |
| 104.8 | 439 | 6 | 133 | -27 | -242 | 50 |
| 106.2 | 654 | 0 | 260 | -9 | -413 | 14 |
| 112.4 | 47 | 34 | 313 | -104 | -122 | 40 |
| 113.6 | 356 | 3 | 10 | -5 | -59 | 32 |
| 119.1 | 55 | 894 | 4 | 59 | 15 | 222 |
| 120.7 | 0 | 23 | 134 | -55 | -4 | 2 |
| 123.0 | 113 | 997 | 662 | -813 | -274 | 336 |
| 125.6 | 27 | 149 | 52 | -88 | -38 | 64 |
| 129.4 | 604 | 1196 | 599 | 846 | 601 | 850 |
| 130.4 | 4 | 9 | 18 | 12 | 8 | 6 |
| 131.8 | 317 | 816 | 607 | -704 | 439 | -508 |
| 136.7 | 3 | 100 | 629 | 251 | -46 | -18 |
| 140.2 | 368 | 7 | 23 | -12 | -92 | 49 |
| 146.3 | 14 | 100 | 207 | 144 | -54 | -38 |
| 160.1 | 77 | 681 | 19 | -114 | -38 | 229 |
| 164.6 | 5751 | 409 | 644 | -513 | 1924 | -1533 |
| 175.8 | 397 | 330 | 158 | 229 | 251 | 362 |
| 192.0 | 1284 | 438 | 64 | -168 | -287 | 750 |
| 192.5 | 1030 | 2802 | 170 | -689 | -418 | 1699 |
| 195.5 | 173 | 276 | 123 | -184 | -146 | 218 |
| 201.3 | 1325 | 487 | 29 | -120 | 197 | -803 |
| 214.7 | 49 | 695 | 115 | 283 | 75 | 185 |
| 221.9 | 8 | 17 | 365 | 78 | 54 | 11 |
| 237.8 | 1993 | 1513 | 7 | -100 | 115 | -1737 |
| 246.1 | 16 | 7 | 32 | -14 | 22 | -10 |
| 250.3 | 3656 | 2184 | 440 | -981 | -1269 | 2826 |
| 256.4 | 5496 | 1949 | 1680 | 1809 | 3038 | 3273 |
| 259.7 | 577 | 6216 | 755 | 2167 | 660 | 1894 |
| 260.3 | 71 | 0 | 1 | 0 | -6 | -2 |
| 263.7 | 1834 | 1738 | 3867 | -2593 | -2663 | 1786 |
| 266.9 | 1311 | 2247 | 230 | -719 | -549 | 1716 |
| 269.0 | 835 | 210 | 273 | 239 | 477 | 418 |
| 272.9 | 814 | 1943 | 109 | 460 | -298 | -1258 |
| 283.6 | 52 | 22 | 12 | -16 | -25 | 34 |
| 292.1 | 2402 | 18469 | 573 | -3253 | 1173 | -6660 |
| 297.7 | 112 | 1354 | 2193 | -1723 | -495 | 389 |
| 381.9 | 2188 | 1356 | 200 | -521 | 662 | -1722 |
| 384.0 | 357 | 686 | 6581 | 2125 | -1533 | -495 |
| 842.7 | 15779 | 10637 | 30 | 561 | -684 | -12955 |
| 865.2 | 15320 | 9761 | 19633 | -13844 | -17343 | 12229 |
| 875.6 | 18446 | 9689 | 10596 | -10133 | -13981 | 13369 |
| 894.4 | 9412 | 18651 | 1130 | -4590 | 3261 | -13250 |
| 900.2 | 14509 | 88 | 7475 | -809 | 10414 | -1128 |
| 909.6 | 4910 | 107 | 3735 | 631 | 4282 | 723 |
| 2395.5 | 1 | 11 | 114 | 35 | 11 | 3 |
| 2402.1 | 48 | 37 | 29 | 33 | 37 | 42 |
| 2403.7 | 4 | 3 | 152 | -20 | -24 | 3 |
| 2408.8 | 2 | 0 | 138 | -1 | -15 | 0 |
| ε∞ | 3.990 | 3.500 | 2.980 | -0.161 | -0.121 | 0.205 |

Each line is a damped oscillator, which adds S/(ω₀² − ω² − iγω) to ε∞. A harmonic calculation gives no γ, so for drawing and tabulating the curves it is set to 3 cm⁻¹ plus 2% of ω₀, which is a setting and not a result. The peaks' heights rest on that, and their areas don't. With the complex index N = √ε, the reflectivity at normal incidence is |(N − 1)/(N + 1)|² and the absorption coefficient is 4πω Im N, with ω in cm⁻¹. Where a line is strong enough for its longitudinal frequency to lie well above it compared with the damping, the real part of the permittivity along its polarisation is negative over much of the range between the two, so light of that polarisation is strongly reflected there (a reststrahlen band), with a peak reflectivity that depends on the assumed damping. The permittivity has off-diagonal entries, which mix the polarisations, so these curves from its diagonal are approximate.

| cm⁻¹ | ε xx (real, imaginary) | ε yy (real, imaginary) | ε zz (real, imaginary) | Reflectivity along x, y, z (%) | Mean absorption (cm⁻¹) |
| --- | --- | --- | --- | --- | --- |
| 40 | 5.96, 1.73 | 4.98, 1.20 | 4.55, 0.68 | 18.7 15.3 13.4 | 130 |
| 80 | 5.01, 1.66 | 4.39, 0.53 | 3.42, 0.68 | 16.1 12.7 9.4 | 227 |
| 120 | 4.45, 0.51 | 5.39, 2.25 | 4.10, 0.91 | 12.9 18.1 12.1 | 411 |
| 160 | 7.07, 1.98 | 4.41, 0.93 | 3.20, 0.29 | 21.7 13.2 8.1 | 450 |
| 200 | 3.72, 1.26 | 3.57, 0.90 | 3.11, 0.13 | 11.5 10.3 7.7 | 498 |
| 240 | 4.87, 1.31 | 5.13, 1.08 | 3.70, 0.18 | 15.1 15.6 10.0 | 581 |
| 280 | 2.71, 0.51 | 4.09, 1.43 | 2.58, 0.27 | 6.4 13.0 5.5 | 689 |
| 320 | 3.33, 0.07 | 1.79, 0.24 | 2.71, 0.07 | 8.5 2.3 6.0 | 175 |
| 360 | 3.77, 0.06 | 2.83, 0.08 | 3.16, 0.09 | 10.3 6.5 7.8 | 94.3 |
| 400 | 3.61, 0.06 | 2.89, 0.07 | 2.40, 0.17 | 9.6 6.7 4.7 | 153 |
| 440 | 3.81, 0.01 | 3.14, 0.02 | 2.78, 0.02 | 10.4 7.8 6.3 | 26.1 |
| 480 | 3.90, 0.01 | 3.26, 0.01 | 2.88, 0.01 | 10.7 8.2 6.7 | 15.5 |
| 520 | 3.96, 0.01 | 3.33, 0.01 | 2.93, 0.01 | 11.0 8.5 6.9 | 12.5 |
| 560 | 4.01, 0.01 | 3.39, 0.01 | 2.97, 0.00 | 11.1 8.8 7.0 | 12.0 |
| 600 | 4.05, 0.01 | 3.44, 0.01 | 3.00, 0.00 | 11.3 9.0 7.2 | 13.2 |
| 640 | 4.10, 0.01 | 3.48, 0.01 | 3.02, 0.01 | 11.5 9.1 7.3 | 16.4 |
| 680 | 4.15, 0.01 | 3.53, 0.01 | 3.05, 0.01 | 11.7 9.3 7.4 | 22.7 |
| 720 | 4.22, 0.02 | 3.59, 0.01 | 3.09, 0.01 | 11.9 9.5 7.6 | 35.9 |
| 760 | 4.34, 0.04 | 3.67, 0.03 | 3.15, 0.02 | 12.3 9.9 7.8 | 67.9 |
| 800 | 4.59, 0.11 | 3.83, 0.07 | 3.27, 0.04 | 13.2 10.5 8.3 | 182 |
| 840 | 5.03, 1.13 | 4.12, 0.75 | 3.61, 0.22 | 15.4 12.0 9.7 | 1731 |
| 880 | 3.58, 1.57 | 3.31, 1.02 | 2.48, 0.98 | 11.8 9.6 6.7 | 3652 |
| 920 | 2.84, 0.46 | 2.80, 0.20 | 2.35, 0.26 | 6.8 6.4 4.6 | 1087 |
| 960 | 3.41, 0.08 | 3.12, 0.04 | 2.66, 0.04 | 8.9 7.7 5.8 | 188 |
| 1000 | 3.60, 0.03 | 3.23, 0.02 | 2.77, 0.02 | 9.6 8.1 6.2 | 81.2 |
| 1040 | 3.70, 0.02 | 3.29, 0.01 | 2.82, 0.01 | 10.0 8.4 6.4 | 46.6 |
| 1080 | 3.76, 0.01 | 3.33, 0.01 | 2.85, 0.01 | 10.2 8.5 6.6 | 30.9 |
| 1120 | 3.80, 0.01 | 3.36, 0.01 | 2.87, 0.00 | 10.3 8.6 6.6 | 22.2 |
| 1160 | 3.82, 0.01 | 3.37, 0.00 | 2.89, 0.00 | 10.4 8.7 6.7 | 16.9 |
| 1200 | 3.84, 0.00 | 3.39, 0.00 | 2.90, 0.00 | 10.5 8.8 6.8 | 13.4 |
| 1240 | 3.86, 0.00 | 3.40, 0.00 | 2.91, 0.00 | 10.6 8.8 6.8 | 11.0 |
| 1280 | 3.87, 0.00 | 3.41, 0.00 | 2.92, 0.00 | 10.6 8.8 6.8 | 9.21 |
| 1320 | 3.89, 0.00 | 3.42, 0.00 | 2.92, 0.00 | 10.7 8.9 6.9 | 7.86 |
| 1360 | 3.90, 0.00 | 3.43, 0.00 | 2.93, 0.00 | 10.7 8.9 6.9 | 6.81 |
| 1400 | 3.90, 0.00 | 3.43, 0.00 | 2.93, 0.00 | 10.8 8.9 6.9 | 5.97 |
| 1440 | 3.91, 0.00 | 3.44, 0.00 | 2.94, 0.00 | 10.8 8.9 6.9 | 5.30 |
| 1480 | 3.92, 0.00 | 3.44, 0.00 | 2.94, 0.00 | 10.8 9.0 6.9 | 4.74 |
| 1520 | 3.92, 0.00 | 3.44, 0.00 | 2.94, 0.00 | 10.8 9.0 6.9 | 4.27 |
| 1560 | 3.93, 0.00 | 3.45, 0.00 | 2.94, 0.00 | 10.8 9.0 6.9 | 3.88 |
| 1600 | 3.93, 0.00 | 3.45, 0.00 | 2.95, 0.00 | 10.9 9.0 7.0 | 3.54 |
| 1640 | 3.93, 0.00 | 3.45, 0.00 | 2.95, 0.00 | 10.9 9.0 7.0 | 3.25 |
| 1680 | 3.94, 0.00 | 3.46, 0.00 | 2.95, 0.00 | 10.9 9.0 7.0 | 3.00 |
| 1720 | 3.94, 0.00 | 3.46, 0.00 | 2.95, 0.00 | 10.9 9.0 7.0 | 2.78 |
| 1760 | 3.94, 0.00 | 3.46, 0.00 | 2.95, 0.00 | 10.9 9.0 7.0 | 2.58 |
| 1800 | 3.95, 0.00 | 3.46, 0.00 | 2.96, 0.00 | 10.9 9.1 7.0 | 2.41 |
| 1840 | 3.95, 0.00 | 3.47, 0.00 | 2.96, 0.00 | 10.9 9.1 7.0 | 2.26 |
| 1880 | 3.95, 0.00 | 3.47, 0.00 | 2.96, 0.00 | 10.9 9.1 7.0 | 2.12 |
| 1920 | 3.95, 0.00 | 3.47, 0.00 | 2.96, 0.00 | 10.9 9.1 7.0 | 2.00 |
| 1960 | 3.95, 0.00 | 3.47, 0.00 | 2.96, 0.00 | 10.9 9.1 7.0 | 1.89 |
| 2000 | 3.96, 0.00 | 3.47, 0.00 | 2.96, 0.00 | 10.9 9.1 7.0 | 1.79 |
| 2040 | 3.96, 0.00 | 3.47, 0.00 | 2.96, 0.00 | 11.0 9.1 7.0 | 1.71 |
| 2080 | 3.96, 0.00 | 3.47, 0.00 | 2.96, 0.00 | 11.0 9.1 7.0 | 1.64 |
| 2120 | 3.96, 0.00 | 3.47, 0.00 | 2.96, 0.00 | 11.0 9.1 7.0 | 1.58 |
| 2160 | 3.96, 0.00 | 3.48, 0.00 | 2.96, 0.00 | 11.0 9.1 7.0 | 1.54 |
| 2200 | 3.96, 0.00 | 3.48, 0.00 | 2.96, 0.00 | 11.0 9.1 7.0 | 1.53 |
| 2240 | 3.96, 0.00 | 3.48, 0.00 | 2.97, 0.00 | 11.0 9.1 7.0 | 1.57 |
| 2280 | 3.96, 0.00 | 3.48, 0.00 | 2.97, 0.00 | 11.0 9.1 7.0 | 1.73 |
| 2320 | 3.97, 0.00 | 3.48, 0.00 | 2.97, 0.00 | 11.0 9.1 7.0 | 2.24 |
| 2360 | 3.97, 0.00 | 3.48, 0.00 | 2.97, 0.00 | 11.0 9.1 7.0 | 4.43 |
| 2400 | 3.97, 0.00 | 3.48, 0.00 | 2.97, 0.00 | 11.0 9.1 7.0 | 13.1 |
| 2440 | 3.97, 0.00 | 3.48, 0.00 | 2.97, 0.00 | 11.0 9.1 7.0 | 5.16 |
| 2480 | 3.97, 0.00 | 3.48, 0.00 | 2.97, 0.00 | 11.0 9.1 7.0 | 2.27 |
| 2520 | 3.97, 0.00 | 3.48, 0.00 | 2.97, 0.00 | 11.0 9.1 7.0 | 1.55 |
| 2560 | 3.97, 0.00 | 3.48, 0.00 | 2.97, 0.00 | 11.0 9.1 7.0 | 1.26 |
| 2600 | 3.97, 0.00 | 3.48, 0.00 | 2.97, 0.00 | 11.0 9.1 7.0 | 1.11 |
| 2640 | 3.97, 0.00 | 3.48, 0.00 | 2.97, 0.00 | 11.0 9.1 7.1 | 1.01 |
| 2680 | 3.97, 0.00 | 3.48, 0.00 | 2.97, 0.00 | 11.0 9.1 7.1 | 0.939 |
| 2720 | 3.97, 0.00 | 3.49, 0.00 | 2.97, 0.00 | 11.0 9.1 7.1 | 0.884 |
| 2760 | 3.97, 0.00 | 3.49, 0.00 | 2.97, 0.00 | 11.0 9.1 7.1 | 0.838 |
| 2800 | 3.97, 0.00 | 3.49, 0.00 | 2.97, 0.00 | 11.0 9.1 7.1 | 0.800 |

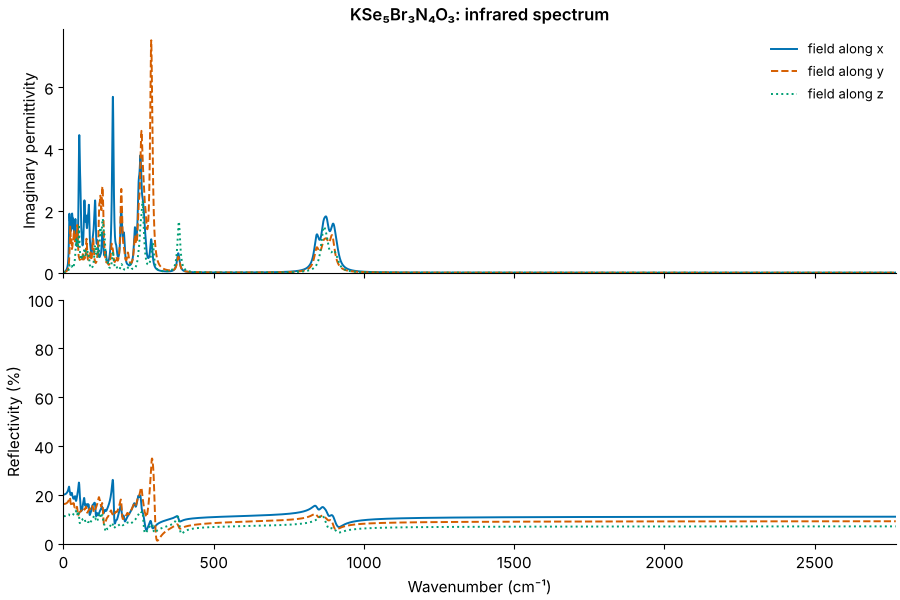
The imaginary permittivity (top) and the reflectivity at normal incidence (bottom) of polymorph S44 of KSe5Br3N4O3, for light polarised along each Cartesian axis. Each line has an assumed width of 3 cm⁻¹ plus 2% of its frequency.

Without damping, the widest bands of negative permittivity are 165–168 cm⁻¹ along x; 298–305 cm⁻¹ along y; 384–387 cm⁻¹ along z. Any weak mode's break ends a band here, so the whole band can be much wider.

## Error bars

The whole strength is 2320 ± 164 km/mol per formula unit. Worked out again, it changes by 0.4 with every frequency raised by 7.28%, as the tests moved the first frozen mode, with its noise added in quadrature; by 163.4 with the Born charges raised by the program's estimate of their error. In quadrature those give 163.4.

The error bars are numerical, and rounded up. They leave out the functional's own error, which is usually the larger, and all effects of temperature.

## Limits

Widths are assumed. Overtones, combinations, free carriers and the shifts that a powder's grains cause are left out.
